# The vibrations of AlAg10B5Se6S8

The nominal charges in AlAg10B5Se6S8 are Al +3, Ag +1, B +3, Se -2 and S -2. These are the harmonic vibrations of its low states, in a learned interatomic potential.

## S1, at 0.0 meV/atom

Harmonic phonons, in a supercell of 60 atoms: the mean frequency is 7.42 THz and the highest 29.06 THz.
This small supercell only interpolates most wave vectors, so imaginary modes in it are weak evidence of instability. They came out at q = (0, 0.5, 0.5), 0.36i THz.
The zero-point energy is 46.0 meV/atom. The vibrational free energy is -15.2 meV/atom at 300 K and -322.8 at 900 K, with entropies of 4.18 and 7.24 k per atom.

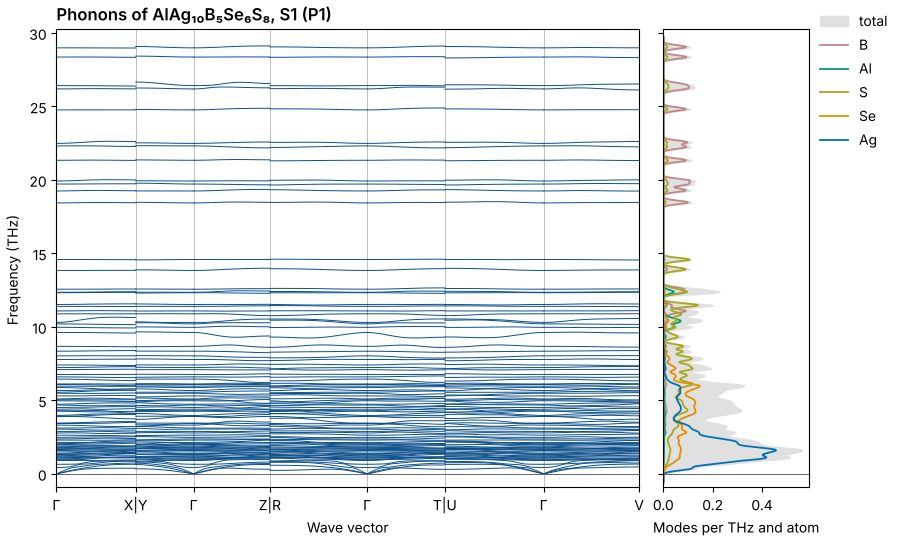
The phonon dispersion of S1, the lowest state, and its density of states by element, from finite displacements in a supercell of 960 atoms in the learned potential, with no splitting of longitudinal and transverse optical modes at Γ. No branch is imaginary. The search's smaller supercell had given 0.36i THz at q = (0, 0.5, 0.5), which this one doesn't bear out. The top tenth of the frequency range, which ends near 29.1 THz, is 84% B and 16% S by kinetic energy, and the lowest 15% of the modes are 82% Ag.

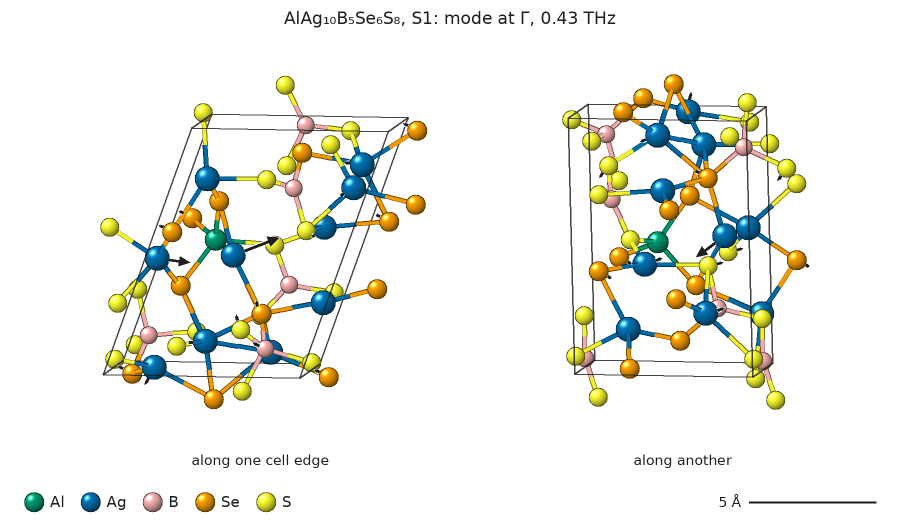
The lowest optical mode at Γ, in S1: 0.43 THz (14 cm⁻¹). By kinetic energy it is 93% Ag. The arrows give the atoms' displacements, much enlarged and seen along two edges of the cell. Those under 15% of the largest are left out.

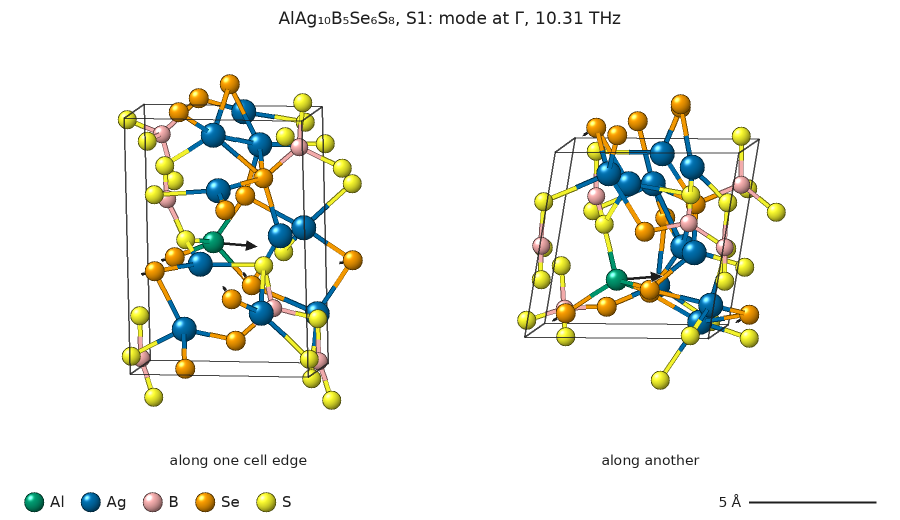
The mode at Γ in which Al carries most of the motion, in S1: 10.31 THz (344 cm⁻¹). By kinetic energy it is 77% Al and 16% Se. The arrows give the atoms' displacements, much enlarged and seen along two edges of the cell. Those under 15% of the largest are left out.

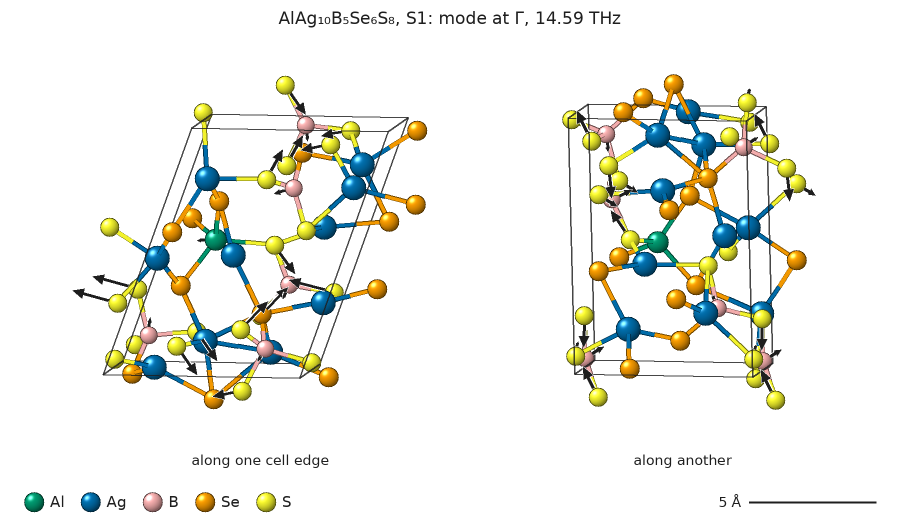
The mode at Γ in which S carries most of the motion, in S1: 14.59 THz (487 cm⁻¹). By kinetic energy it is 94% S. The arrows give the atoms' displacements, much enlarged and seen along two edges of the cell. Those under 15% of the largest are left out.

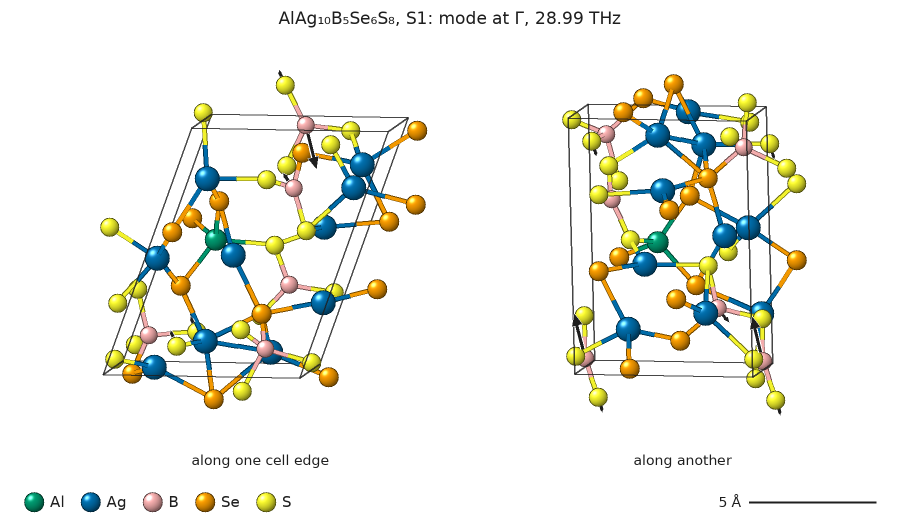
The highest mode at Γ, in S1: 28.99 THz (967 cm⁻¹). By kinetic energy it is 85% B and 15% S. The arrows give the atoms' displacements, much enlarged and seen along two edges of the cell. Those under 15% of the largest are left out.

## S13, at +1.7 meV/atom

Harmonic phonons, in a supercell of 120 atoms: the mean frequency is 7.41 THz and the highest 28.92 THz.
At the few wave vectors tested for instability, no mode lies below 0.3i THz.
The zero-point energy is 46.0 meV/atom. The vibrational free energy is -15.4 meV/atom at 300 K and -323.4 at 900 K, with entropies of 4.18 and 7.24 k per atom.

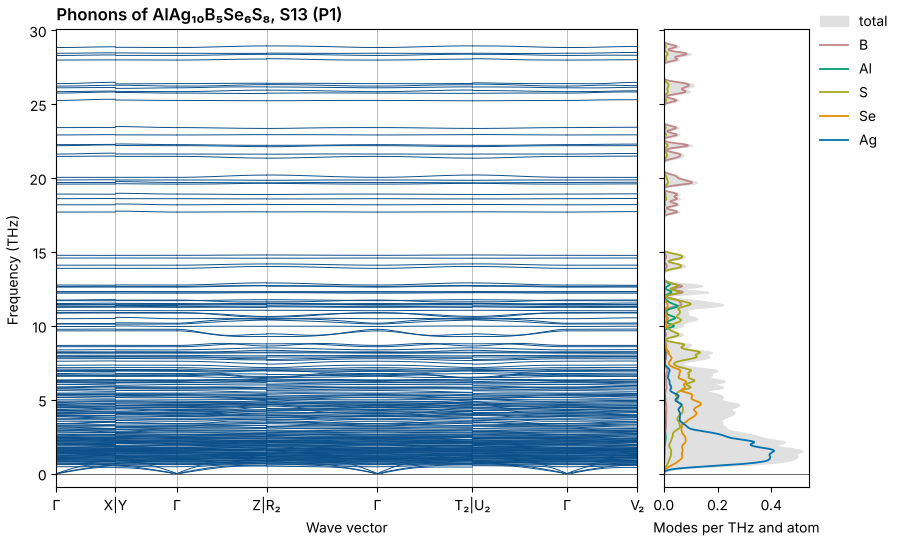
The phonon dispersion of S13, at +1.7 meV/atom, and its density of states by element, from finite displacements in a supercell of 480 atoms in the learned potential, with no splitting of longitudinal and transverse optical modes at Γ. No branch is imaginary by more than 0.1i THz. The top tenth of the frequency range, which ends near 29.0 THz, is 85% B and 15% S by kinetic energy, and the lowest 15% of the modes are 81% Ag.

## S26, at +2.1 meV/atom

Harmonic phonons, in a supercell of 60 atoms: the mean frequency is 7.38 THz and the highest 29.54 THz.
This small supercell only interpolates most wave vectors, so imaginary modes in it are weak evidence of instability. They came out at q = (0, 0.5, 0), 0.51i THz.
On the mesh, 0.1% of the modes came out below 0.3i THz. Imaginary modes count as real in what follows.
The zero-point energy is 45.8 meV/atom. The vibrational free energy is -15.8 meV/atom at 300 K and -324.4 at 900 K, with entropies of 4.19 and 7.26 k per atom.

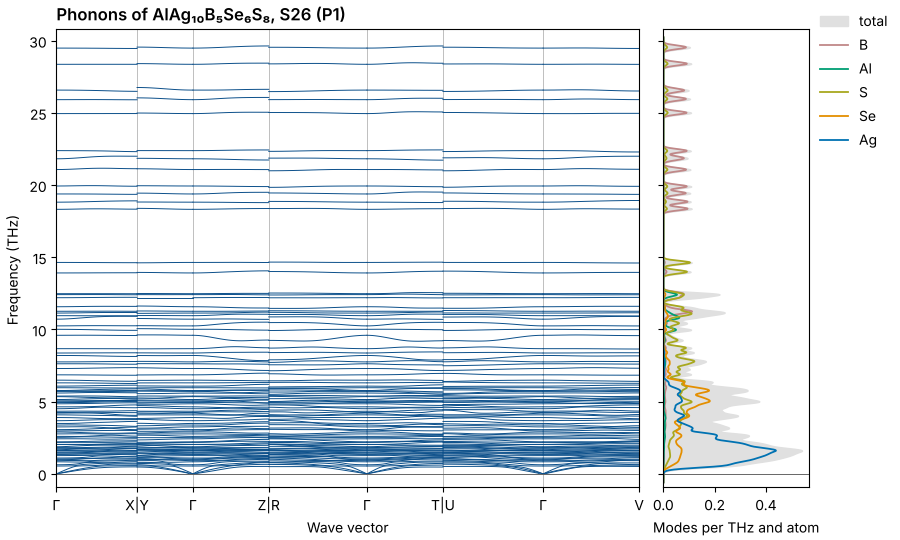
The phonon dispersion of S26, at +2.1 meV/atom, and its density of states by element, from finite displacements in a supercell of 960 atoms in the learned potential, with no splitting of longitudinal and transverse optical modes at Γ. No branch is imaginary. The search's smaller supercell had given 0.51i THz at q = (0, 0.5, 0), which this one doesn't bear out. The top tenth of the frequency range, which ends near 29.7 THz, is 85% B and 15% S by kinetic energy, and the lowest 15% of the modes are 81% Ag.
